# Polymorphs under pressure: Cs5NaSb2O8, polymorph F1

DFT here is VASP in r²SCAN+rVV10.

The nominal charges in Cs5NaSb2O8 are Cs +1, Na +1, Sb +5 and O -2.

## The polymorphs of Cs5NaSb2O8 under pressure

Pressure favours the denser polymorph, since its free energy rises at a rate equal to its volume. All are counted from F1, which has the lowest free energy at 300 K among those calculated in DFT, though it need not have the lowest static energy. To first order, one that lies ΔF above it and differs in volume by ΔV overtakes it at P = −ΔF/ΔV, where one GPa times one Å³ is 6.2415 meV. The static energy ΔE gives a second estimate, without vibrations or the orderings' entropy.

No new runs are needed for this. A static energy is that of the polymorph's lowest state, as it was relaxed for the ranking in r²SCAN+rVV10, with no spin–orbit coupling, and a volume is the mean over its states by their shares at 300 K. The free energies are those of the polymorphs' ranking, which adds the learned potential's harmonic vibrations and the orderings' entropy to DFT's energies. A relaxation settles a volume only roughly, so a ΔV within a chosen 0.5%, here 0.112 Å³/atom, is taken to leave the crossing unresolved.

| polymorph | volume (Å³/atom) | ΔV (Å³/atom) | ΔF at 300 K (meV/atom) | static ΔE (meV/atom) | crossing at 300 K (GPa) | static crossing (GPa) |
| --- | --- | --- | --- | --- | --- | --- |
| F1 | 22.348 | 0.000 | 0.00 | 0.00 | — | — |
| F2-1 | 22.635 | +0.287 | +9.17 | +6.20 | none | none |
| F2-3 | 22.731 | +0.383 | +12.25 | +9.72 | none | none |
| S99 | 22.630 | +0.282 | +14.08 | +11.81 | none | none |
| S145 | 22.673 | +0.325 | +14.67 | +13.57 | none | none |
| S285 | 22.789 | +0.441 | +19.42 | +17.71 | none | none |
| S548 | 22.452 | +0.104 | +22.04 | +20.65 | unresolved | unresolved |
| S683 | 22.702 | +0.354 | +25.63 | +24.93 | none | none |
| S1175 | 23.957 | +1.609 | +47.52 | +45.02 | none | none |

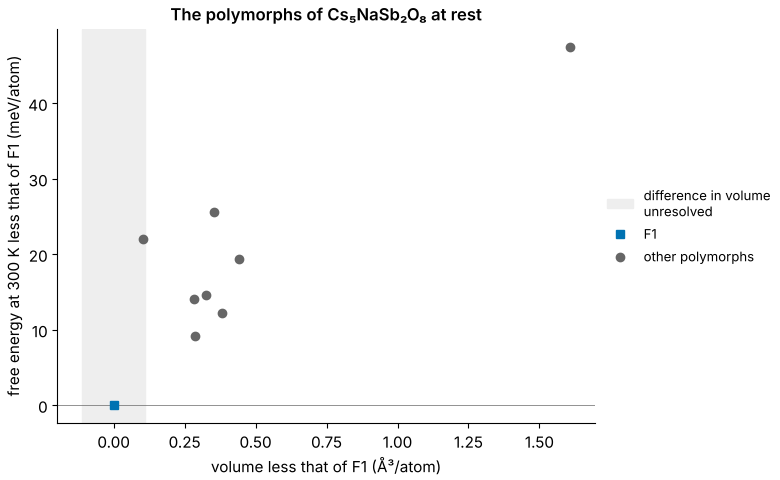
Each polymorph's free energy at 300 K against its static volume, both counted from those of F1. Pressure favours the points to the left.

First order neglects that two polymorphs may compress differently, so it holds only at a pressure that is small beside the bulk modulus. That of F1 is 33.6 GPa, and the order is followed to a fifth of it, 6.7 GPa. No polymorph that is more than 0.5% denser overtakes F1 at 300 K up to 6.7 GPa.

### How far to trust it

The thermal terms are the learned potential's and harmonic, which is poor for a polymorph with soft modes, and nothing here measures their error. The volumes are static ones at rest, so thermal expansion is left out. Only polymorphs that were calculated in DFT are compared, so a denser one that is high at rest would be missed, and so would decomposition into other compounds.
